# Infrared spectrum and reflectivity: Dy3V3Pb2F32, polymorph S1

The nominal charges in Dy3V3Pb2F32 are Dy +3, V +5, Pb +4 and F -1.

## The lines

A vibration absorbs infrared light if it moves charge. Its dipole p is the sum over the atoms of the Born charge times the mass-weighted eigenvector over the root of the mass. The modes are from r²SCAN+rVV10 and the Born charges from r²SCAN, both in our DFT code. A line's strength, averaged over directions, is 974.88 |p|² in km/mol of cells, with p in e/√amu. For the strongest, at 481 cm⁻¹ (A), that is 974.88 × 0.92429 = 901.1 km/mol, and the cell holds one formula unit.

The log of the vibrations tells of the 4f electrons.

| cm⁻¹ | µm | Symmetry | Strength (km/mol per formula unit) | Share of all (%) | Share along x, y, z (%) | Kinetic energy and motion |
| --- | --- | --- | --- | --- | --- | --- |
| 36.6 | 273.5 | A | 0.224 | 0.0 | 9 60 30 | F 38%, Pb 28%, Dy 24% |
| 43.1 | 231.9 | A | 1.59 | 0.0 | 6 86 8 | F 62%, Dy 21% |
| 48.2 | 207.3 | A | 1.86 | 0.0 | 4 2 94 | F 42%, Pb 23%, Dy 22% |
| 54.6 | 183.3 | A | 5.90 | 0.0 | 5 85 11 | F 84%; turns VF₆ groups |
| 60.9 | 164.1 | A | 4.16 | 0.0 | 6 93 1 | F 49%, Pb 21%, Dy 18% |
| 65.2 | 153.3 | A | 1.81 | 0.0 | 4 20 76 | F 65% |
| 70.1 | 142.7 | A | 10.9 | 0.1 | 36 35 29 | F 72% |
| 72.3 | 138.3 | A | 3.35 | 0.0 | 31 37 31 | F 74% |
| 78.3 | 127.7 | A | 11.0 | 0.1 | 52 37 11 | F 64%, Dy 19% |
| 81.2 | 123.2 | A | 6.74 | 0.0 | 4 84 13 | F 46%, Pb 25%, Dy 17% |
| 84.1 | 118.9 | A | 21.8 | 0.2 | 88 12 0 | F 57%, Dy 19% |
| 88.1 | 113.5 | A | 9.95 | 0.1 | 6 92 2 | F 56%, Dy 18%, Pb 17% |
| 91.3 | 109.5 | A | 20.5 | 0.1 | 6 58 36 | F 79% |
| 92.6 | 108.0 | A | 33.4 | 0.2 | 72 22 6 | F 68%, Dy 16% |
| 96.2 | 104.0 | A | 14.8 | 0.1 | 18 37 44 | F 64%, Pb 18% |
| 97.7 | 102.4 | A | 6.76 | 0.0 | 54 6 40 | F 81% |
| 101.3 | 98.7 | A | 61.2 | 0.4 | 13 84 3 | F 72%, Dy 20% |
| 103.1 | 97.0 | A | 46.3 | 0.3 | 61 34 5 | F 80% |
| 106.1 | 94.2 | A | 7.76 | 0.1 | 55 18 27 | F 81%; turns VF₆ groups |
| 107.1 | 93.4 | A | 1.94 | 0.0 | 74 13 13 | F 80% |
| 111.0 | 90.1 | A | 51.9 | 0.4 | 21 52 27 | F 49%, Dy 25%, Pb 20% |
| 115.2 | 86.8 | A | 17.6 | 0.1 | 0 13 87 | F 68%, Dy 19% |
| 120.3 | 83.1 | A | 51.8 | 0.4 | 95 0 5 | F 62%, Dy 33% |
| 121.9 | 82.1 | A | 42.3 | 0.3 | 74 22 5 | F 72% |
| 127.5 | 78.4 | A | 76.7 | 0.5 | 36 57 7 | F 70%, Dy 19% |
| 129.3 | 77.4 | A | 19.8 | 0.1 | 42 45 14 | F 77% |
| 131.4 | 76.1 | A | 40.3 | 0.3 | 9 82 9 | F 77% |
| 134.4 | 74.4 | A | 69.6 | 0.5 | 1 52 47 | F 71%, Dy 19% |
| 135.9 | 73.6 | A | 65.8 | 0.5 | 18 76 7 | F 62%, Dy 29% |
| 144.9 | 69.0 | A | 144 | 1.0 | 1 79 20 | F 70%, Dy 20% |
| 146.2 | 68.4 | A | 42.1 | 0.3 | 45 48 7 | F 77%, Dy 19% |
| 148.7 | 67.3 | A | 59.0 | 0.4 | 74 21 6 | F 78% |
| 151.5 | 66.0 | A | 9.14 | 0.1 | 1 95 4 | F 84% |
| 153.0 | 65.4 | A | 234 | 1.7 | 42 56 2 | F 85% |
| 162.0 | 61.7 | A | 77.1 | 0.6 | 31 5 63 | F 77%, Dy 18% |
| 168.0 | 59.5 | A | 72.9 | 0.5 | 25 1 74 | F 68%, Dy 20% |
| 171.6 | 58.3 | A | 105 | 0.8 | 82 14 4 | F 83% |
| 173.5 | 57.7 | A | 131 | 0.9 | 89 0 11 | F 90%; bends VF₆ groups |
| 175.7 | 56.9 | A | 24.7 | 0.2 | 1 26 72 | F 78% |
| 179.9 | 55.6 | A | 45.7 | 0.3 | 68 2 30 | F 84% |
| 187.1 | 53.4 | A | 12.0 | 0.1 | 23 0 77 | F 87% |
| 188.5 | 53.1 | A | 30.6 | 0.2 | 84 15 1 | F 74% |
| 199.3 | 50.2 | A | 35.0 | 0.3 | 20 39 40 | F 82% |
| 201.0 | 49.8 | A | 45.9 | 0.3 | 30 12 58 | F 81% |
| 203.7 | 49.1 | A | 108 | 0.8 | 3 55 42 | F 87% |
| 209.2 | 47.8 | A | 16.9 | 0.1 | 99 0 1 | F 90% |
| 213.8 | 46.8 | A | 52.2 | 0.4 | 96 0 4 | F 86% |
| 215.8 | 46.3 | A | 91.1 | 0.7 | 13 36 51 | F 85% |
| 218.3 | 45.8 | A | 9.54 | 0.1 | 16 37 47 | F 88% |
| 220.9 | 45.3 | A | 18.7 | 0.1 | 6 51 42 | F 96% |
| 225.1 | 44.4 | A | 14.3 | 0.1 | 8 23 69 | F 84%; bends VF₆ groups |
| 228.8 | 43.7 | A | 21.0 | 0.1 | 50 9 41 | F 91% |
| 233.9 | 42.7 | A | 8.84 | 0.1 | 4 0 96 | F 88% |
| 237.2 | 42.2 | A | 39.3 | 0.3 | 29 23 48 | F 90% |
| 243.6 | 41.1 | A | 223 | 1.6 | 18 1 81 | F 92% |
| 246.3 | 40.6 | A | 92.7 | 0.7 | 1 5 94 | F 77% |
| 254.7 | 39.3 | A | 85.1 | 0.6 | 1 9 89 | F 93% |
| 258.8 | 38.6 | A | 118 | 0.8 | 7 86 7 | F 93% |
| 260.3 | 38.4 | A | 90.4 | 0.6 | 1 0 99 | F 81% |
| 266.4 | 37.5 | A | 157 | 1.1 | 53 47 0 | F 83% |
| 275.9 | 36.2 | A | 151 | 1.1 | 87 0 13 | F 71%, V 22% |
| 279.8 | 35.7 | A | 143 | 1.0 | 5 68 26 | F 91% |
| 285.4 | 35.0 | A | 37.9 | 0.3 | 1 87 12 | F 89% |
| 291.3 | 34.3 | A | 54.1 | 0.4 | 0 25 75 | F 81% |
| 296.0 | 33.8 | A | 98.2 | 0.7 | 67 0 33 | F 94% |
| 298.5 | 33.5 | A | 111 | 0.8 | 28 65 8 | F 80%, V 15% |
| 301.5 | 33.2 | A | 37.4 | 0.3 | 0 66 34 | F 76%, V 21%; bends VF₆ groups |
| 304.2 | 32.9 | A | 84.8 | 0.6 | 81 5 13 | F 79%, V 19%; bends VF₆ groups |
| 305.2 | 32.8 | A | 56.3 | 0.4 | 51 35 14 | F 80%, V 19%; bends VF₆ groups |
| 309.3 | 32.3 | A | 4.20 | 0.0 | 3 89 8 | F 95%; bends VF₆ groups |
| 314.1 | 31.8 | A | 93.8 | 0.7 | 8 21 71 | F 78%, V 20%; bends VF₆ groups |
| 317.6 | 31.5 | A | 12.0 | 0.1 | 34 62 3 | F 91%; bends VF₆ groups |
| 319.6 | 31.3 | A | 30.7 | 0.2 | 46 47 7 | F 84%, V 15%; bends VF₆ groups |
| 323.1 | 31.0 | A | 98.1 | 0.7 | 46 6 49 | F 93% |
| 323.1 | 31.0 | A | 62.3 | 0.4 | 11 80 9 | F 81%, V 16%; bends VF₆ groups |
| 328.8 | 30.4 | A | 3.42 | 0.0 | 62 38 0 | F 92%; bends VF₆ groups |
| 333.0 | 30.0 | A | 7.53 | 0.1 | 1 95 4 | F 80%, V 17%; bends VF₆ groups |
| 333.8 | 30.0 | A | 4.98 | 0.0 | 90 2 8 | F 90%; bends VF₆ groups |
| 341.2 | 29.3 | A | 14.4 | 0.1 | 13 11 76 | F 87%; bends VF₆ groups |
| 343.8 | 29.1 | A | 67.3 | 0.5 | 90 8 2 | F 88%; bends VF₆ groups |
| 347.9 | 28.7 | A | 74.7 | 0.5 | 12 88 0 | F 92%; bends VF₆ groups |
| 350.6 | 28.5 | A | 25.7 | 0.2 | 1 32 67 | F 88%; bends VF₆ groups |
| 351.6 | 28.4 | A | 49.4 | 0.4 | 67 10 23 | F 89% |
| 353.3 | 28.3 | A | 31.8 | 0.2 | 20 10 70 | F 95%; bends VF₆ groups |
| 357.6 | 28.0 | A | 27.1 | 0.2 | 33 62 4 | F 86%; bends VF₆ groups |
| 373.6 | 26.8 | A | 53.9 | 0.4 | 86 14 0 | F 98% |
| 388.3 | 25.8 | A | 11.4 | 0.1 | 8 15 77 | F 98%; stretches Pb–F |
| 404.8 | 24.7 | A | 69.2 | 0.5 | 77 8 16 | F 98%; stretches Pb–F |
| 411.4 | 24.3 | A | 221 | 1.6 | 87 2 12 | F 99%; stretches V–F out of phase |
| 421.7 | 23.7 | A | 48.2 | 0.3 | 1 0 99 | F 99%; stretches Pb–F |
| 429.2 | 23.3 | A | 11.3 | 0.1 | 0 22 78 | F 98%; stretches Pb–F |
| 431.1 | 23.2 | A | 249 | 1.8 | 45 30 25 | F 97%; stretches Pb–F |
| 441.5 | 22.6 | A | 420 | 3.0 | 28 4 69 | F 96%; stretches Pb–F |
| 450.5 | 22.2 | A | 219 | 1.6 | 1 90 9 | F 99%; stretches Pb–F |
| 462.3 | 21.6 | A | 250 | 1.8 | 56 2 42 | F 96%; stretches V–F out of phase |
| 469.0 | 21.3 | A | 147 | 1.1 | 40 19 41 | F 96%; stretches V–F out of phase |
| 476.4 | 21.0 | A | 337 | 2.4 | 63 23 14 | F 97%; stretches V–F out of phase |
| 481.4 | 20.8 | A | 901 | 6.4 | 19 10 71 | F 94% |
| 497.5 | 20.1 | A | 270 | 1.9 | 16 79 5 | F 92%; stretches Pb–F |
| 499.4 | 20.0 | A | 849 | 6.1 | 45 55 0 | F 94%; stretches Pb–F |
| 510.6 | 19.6 | A | 107 | 0.8 | 7 55 38 | F 94%; stretches Pb–F |
| 546.1 | 18.3 | A | 144 | 1.0 | 11 34 55 | F 93%; stretches Pb–F |
| 561.0 | 17.8 | A | 255 | 1.8 | 1 29 70 | F 97%; stretches Pb–F |
| 573.0 | 17.5 | A | 194 | 1.4 | 0 3 97 | F 97%; stretches Pb–F |
| 583.9 | 17.1 | A | 104 | 0.7 | 7 11 83 | F 95%; stretches Pb–F |
| 629.9 | 15.9 | A | 555 | 4.0 | 0 54 46 | F 83%, V 17%; stretches V–F |
| 646.8 | 15.5 | A | 277 | 2.0 | 3 64 33 | F 85%; stretches V–F |
| 674.0 | 14.8 | A | 698 | 5.0 | 48 51 0 | F 69%, V 30%; stretches V–F out of phase |
| 683.4 | 14.6 | A | 70.7 | 0.5 | 2 12 86 | F 94%; stretches V–F |
| 739.4 | 13.5 | A | 628 | 4.5 | 83 16 1 | F 68%, V 32%; stretches V–F out of phase |
| 748.0 | 13.4 | A | 885 | 6.3 | 12 87 1 | F 69%, V 31%; stretches V–F out of phase |
| 754.1 | 13.3 | A | 496 | 3.5 | 81 14 5 | F 70%, V 30%; stretches V–F out of phase |
| 764.4 | 13.1 | A | 174 | 1.2 | 39 59 3 | F 73%, V 27%; stretches V–F out of phase |
| 766.9 | 13.0 | A | 102 | 0.7 | 11 5 84 | F 75%, V 25%; stretches V–F out of phase |
| 779.0 | 12.8 | A | 755 | 5.4 | 2 0 98 | F 77%, V 23%; stretches V–F |
| 792.1 | 12.6 | A | 117 | 0.8 | 2 10 87 | F 63%, V 37%; stretches V–F out of phase |
| 809.4 | 12.4 | A | 60.2 | 0.4 | 18 13 69 | F 69%, V 31%; stretches V–F out of phase |

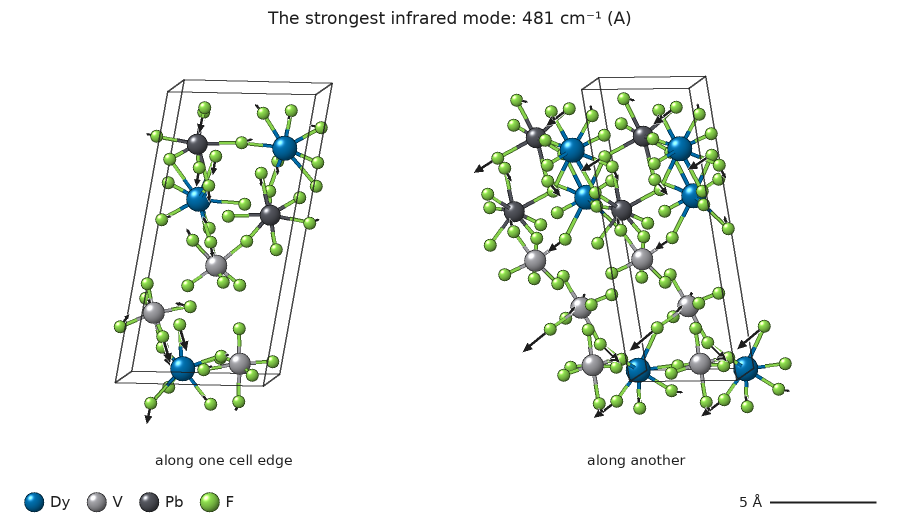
The strongest infrared mode of polymorph S1 of Dy3V3Pb2F32, at 481 cm⁻¹ (A). Its kinetic energy and motion: F 94%. The arrows give the atoms' displacements, much enlarged and seen along two edges of the cell. Those under 15% of the largest are left out.

## The spectrum

A line's oscillator tensor is S(αβ) = 4π(e²/4πε₀) p(α) p(β)/V, with e²/4πε₀ = 14.400 eV Å and V = 524.04 Å³, times 521.47² to put it in cm⁻². With ε∞, from the permittivity's run, in the last row:

| cm⁻¹ | S xx | yy | zz | yz | xz | xy |
| --- | --- | --- | --- | --- | --- | --- |
| 36.6 | 2 | 13 | 7 | 9 | 4 | 5 |
| 43.1 | 9 | 132 | 13 | 41 | 11 | 34 |
| 48.2 | 7 | 4 | 167 | -26 | 35 | -5 |
| 54.6 | 26 | 483 | 60 | 170 | 39 | 112 |
| 60.9 | 24 | 371 | 5 | -42 | -11 | 95 |
| 65.2 | 7 | 34 | 133 | 68 | 30 | 15 |
| 70.1 | 383 | 367 | 305 | 334 | 342 | 375 |
| 72.3 | 102 | 120 | 101 | -110 | 101 | -111 |
| 78.3 | 554 | 390 | 118 | -214 | -255 | 465 |
| 81.2 | 23 | 543 | 82 | -212 | 44 | -112 |
| 84.1 | 1857 | 244 | 3 | -27 | -75 | 673 |
| 88.1 | 60 | 881 | 18 | 127 | -33 | -229 |
| 91.3 | 126 | 1134 | 712 | 899 | 299 | 378 |
| 92.6 | 2312 | 720 | 189 | -369 | 661 | -1290 |
| 96.2 | 263 | 529 | 630 | 578 | 407 | 373 |
| 97.7 | 352 | 39 | 260 | 101 | 303 | 117 |
| 101.3 | 761 | 4930 | 201 | -997 | -391 | 1937 |
| 103.1 | 2717 | 1513 | 231 | 592 | 793 | 2027 |
| 106.1 | 415 | 134 | 199 | -163 | -287 | 235 |
| 107.1 | 139 | 24 | 24 | -24 | 58 | -58 |
| 111.0 | 1055 | 2587 | 1359 | 1875 | 1197 | 1652 |
| 115.2 | 1 | 220 | 1472 | 569 | -33 | -13 |
| 120.3 | 4729 | 0 | 256 | 7 | 1101 | 29 |
| 121.9 | 3004 | 882 | 188 | -407 | -751 | 1627 |
| 127.5 | 2641 | 4202 | 549 | 1519 | 1204 | 3331 |
| 129.3 | 796 | 854 | 260 | 471 | -455 | -825 |
| 131.4 | 359 | 3182 | 336 | -1034 | -347 | 1069 |
| 134.4 | 79 | 3455 | 3166 | 3308 | -501 | -524 |
| 135.9 | 1119 | 4803 | 413 | 1409 | -680 | -2318 |
| 144.9 | 167 | 10927 | 2772 | -5504 | 680 | -1351 |
| 146.2 | 1810 | 1955 | 291 | 754 | 726 | 1881 |
| 148.7 | 4191 | 1170 | 321 | 613 | -1160 | -2215 |
| 151.5 | 11 | 838 | 32 | -163 | 19 | -98 |
| 153.0 | 9509 | 12556 | 481 | -2457 | 2138 | -10927 |
| 162.0 | 2333 | 387 | 4702 | 1350 | 3312 | 951 |
| 168.0 | 1724 | 75 | 5226 | -626 | 3001 | -360 |
| 171.6 | 8289 | 1395 | 427 | -772 | 1881 | -3400 |
| 173.5 | 11251 | 9 | 1386 | -114 | 3950 | -324 |
| 175.7 | 30 | 626 | 1723 | 1038 | 227 | 137 |
| 179.9 | 3014 | 86 | 1300 | -334 | 1980 | -509 |
| 187.1 | 269 | 2 | 889 | -37 | -489 | 20 |
| 188.5 | 2466 | 451 | 26 | 108 | 252 | 1055 |
| 199.3 | 683 | 1326 | 1358 | 1342 | 963 | 952 |
| 201.0 | 1341 | 510 | 2570 | 1145 | -1857 | -827 |
| 203.7 | 270 | 5773 | 4369 | 5022 | -1085 | -1247 |
| 209.2 | 1605 | 6 | 15 | 9 | 154 | 97 |
| 213.8 | 4802 | 7 | 215 | 40 | 1016 | 188 |
| 215.8 | 1163 | 3125 | 4489 | 3745 | -2285 | -1907 |
| 218.3 | 150 | 339 | 431 | -382 | -254 | 225 |
| 220.9 | 116 | 923 | 765 | -840 | -298 | 327 |
| 225.1 | 114 | 320 | 944 | -549 | -328 | 191 |
| 228.8 | 1010 | 186 | 822 | -391 | 911 | -434 |
| 233.9 | 32 | 3 | 816 | -50 | -163 | 10 |
| 237.2 | 1099 | 853 | 1837 | 1252 | 1421 | 968 |
| 243.6 | 3849 | 120 | 17485 | 1451 | 8204 | 681 |
| 246.3 | 98 | 415 | 8414 | 1869 | -906 | -201 |
| 254.7 | 105 | 769 | 7321 | -2372 | 875 | -284 |
| 258.8 | 795 | 9695 | 842 | -2856 | -818 | 2777 |
| 260.3 | 82 | 26 | 8600 | -475 | 839 | -46 |
| 266.4 | 8013 | 7100 | 18 | 354 | 376 | 7543 |
| 275.9 | 12714 | 26 | 1833 | 219 | 4828 | 578 |
| 279.8 | 726 | 9408 | 3618 | 5834 | 1621 | 2613 |
| 285.4 | 38 | 3168 | 444 | 1186 | -130 | -346 |
| 291.3 | 17 | 1285 | 3912 | -2243 | -259 | 149 |
| 296.0 | 6302 | 29 | 3129 | 300 | -4440 | -426 |
| 298.5 | 2939 | 6917 | 828 | -2392 | 1560 | -4509 |
| 301.5 | 9 | 2374 | 1219 | 1701 | -102 | -142 |
| 304.2 | 6651 | 431 | 1084 | -684 | -2685 | 1694 |
| 305.2 | 2770 | 1888 | 767 | -1204 | -1458 | 2287 |
| 309.3 | 13 | 359 | 33 | -108 | -21 | 68 |
| 314.1 | 750 | 1882 | 6398 | 3470 | -2191 | -1188 |
| 317.6 | 392 | 719 | 40 | -169 | -125 | 531 |
| 319.6 | 1351 | 1388 | 219 | -552 | -544 | 1369 |
| 323.1 | 4300 | 542 | 4606 | -1580 | -4450 | 1527 |
| 323.1 | 676 | 4772 | 553 | -1625 | -611 | 1796 |
| 328.8 | 205 | 124 | 0 | 8 | -10 | -159 |
| 333.0 | 7 | 692 | 27 | 136 | -14 | -70 |
| 333.8 | 431 | 11 | 37 | -20 | 127 | -69 |
| 341.2 | 174 | 153 | 1058 | -403 | -429 | 163 |
| 343.8 | 5838 | 506 | 137 | -264 | 896 | -1718 |
| 347.9 | 863 | 6333 | 2 | -111 | -41 | 2338 |
| 350.6 | 20 | 797 | 1654 | -1148 | -183 | 127 |
| 351.6 | 3170 | 497 | 1096 | -738 | -1864 | 1255 |
| 353.3 | 612 | 306 | 2143 | -810 | -1145 | 433 |
| 357.6 | 870 | 1626 | 111 | 425 | -311 | -1189 |
| 373.6 | 4475 | 702 | 14 | -100 | 253 | -1773 |
| 388.3 | 85 | 163 | 852 | 373 | -269 | -118 |
| 404.8 | 5104 | 512 | 1048 | 733 | 2313 | 1617 |
| 411.4 | 18474 | 319 | 2446 | 883 | 6721 | 2428 |
| 421.7 | 54 | 0 | 4589 | 8 | -499 | -1 |
| 429.2 | 0 | 242 | 845 | 452 | 20 | 11 |
| 431.1 | 10741 | 7206 | 6084 | -6621 | -8084 | 8798 |
| 441.5 | 11188 | 1475 | 27764 | 6400 | 17624 | 4063 |
| 450.5 | 205 | 19014 | 1872 | -5966 | -620 | 1976 |
| 462.3 | 13391 | 539 | 10126 | 2337 | 11645 | 2688 |
| 469.0 | 5611 | 2697 | 5852 | 3973 | -5730 | -3890 |
| 476.4 | 20300 | 7463 | 4666 | 5901 | 9732 | 12308 |
| 481.4 | 16211 | 9028 | 61550 | -23573 | -31588 | 12098 |
| 497.5 | 4182 | 20476 | 1395 | -5344 | 2415 | -9254 |
| 499.4 | 37086 | 44594 | 105 | -2167 | 1976 | -40667 |
| 510.6 | 711 | 5608 | 3942 | 4702 | 1674 | 1997 |
| 546.1 | 1562 | 4647 | 7643 | -5960 | -3455 | 2694 |
| 561.0 | 235 | 7151 | 17198 | 11090 | 2010 | 1296 |
| 573.0 | 80 | 551 | 18030 | 3151 | -1203 | -210 |
| 583.9 | 662 | 1077 | 8246 | -2980 | 2337 | -844 |
| 629.9 | 14 | 28938 | 24458 | 26604 | -594 | -646 |
| 646.8 | 872 | 17094 | 8682 | -12182 | -2752 | 3861 |
| 674.0 | 32601 | 34483 | 176 | -2460 | 2392 | -33529 |
| 683.4 | 164 | 789 | 5854 | -2149 | -979 | 359 |
| 739.4 | 49961 | 9813 | 719 | -2656 | 5993 | -22142 |
| 748.0 | 10507 | 74269 | 457 | 5827 | 2192 | 27935 |
| 754.1 | 38668 | 6681 | 2381 | -3988 | -9594 | 16074 |
| 764.4 | 6483 | 9820 | 462 | 2129 | -1730 | -7979 |
| 766.9 | 1099 | 526 | 8226 | -2080 | -3007 | 760 |
| 779.0 | 1533 | 80 | 71141 | 2385 | 10442 | 350 |
| 792.1 | 272 | 1164 | 9841 | -3384 | -1637 | 563 |
| 809.4 | 1057 | 749 | 3988 | 1729 | -2053 | -890 |
| ε∞ | 2.634 | 2.674 | 2.646 | 0.007 | 0.013 | -0.013 |

Each line is a damped oscillator, which adds S/(ω₀² − ω² − iγω) to ε∞. A harmonic calculation gives no γ, so for drawing and tabulating the curves it is set to 3 cm⁻¹ plus 2% of ω₀, which is a setting and not a result. The peaks' heights rest on that, and their areas don't. With the complex index N = √ε, the reflectivity at normal incidence is |(N − 1)/(N + 1)|² and the absorption coefficient is 4πω Im N, with ω in cm⁻¹. Where a line is strong enough for its longitudinal frequency to lie well above it compared with the damping, the real part of the permittivity along its polarisation is negative over much of the range between the two, so light of that polarisation is strongly reflected there (a reststrahlen band), with a peak reflectivity that depends on the assumed damping. The permittivity has off-diagonal entries, which mix the polarisations, so these curves from its diagonal are approximate.

| cm⁻¹ | ε xx (real, imaginary) | ε yy (real, imaginary) | ε zz (real, imaginary) | Reflectivity along x, y, z (%) | Mean absorption (cm⁻¹) |
| --- | --- | --- | --- | --- | --- |
| 10 | 8.46, 0.02 | 8.95, 0.02 | 6.93, 0.01 | 23.8 24.9 20.2 | 0.368 |
| 20 | 8.56, 0.04 | 9.09, 0.05 | 7.00, 0.02 | 24.1 25.2 20.4 | 1.60 |
| 30 | 8.73, 0.06 | 9.40, 0.10 | 7.13, 0.05 | 24.4 25.8 20.7 | 4.52 |
| 40 | 9.02, 0.11 | 10.01, 0.40 | 7.37, 0.13 | 25.0 27.0 21.3 | 17.7 |
| 50 | 9.41, 0.19 | 10.54, 0.64 | 6.97, 0.61 | 25.8 28.0 20.4 | 51.2 |
| 60 | 10.11, 0.37 | 10.18, 1.79 | 7.54, 0.28 | 27.2 27.8 21.8 | 97.5 |
| 70 | 11.10, 1.87 | 10.75, 1.95 | 7.61, 1.38 | 29.4 28.9 22.4 | 242 |
| 80 | 11.91, 2.77 | 11.79, 2.83 | 7.67, 0.71 | 31.1 31.0 22.2 | 314 |
| 90 | 11.88, 4.15 | 12.55, 5.33 | 9.08, 1.98 | 32.0 33.8 25.9 | 624 |
| 100 | 10.96, 5.15 | 13.82, 10.41 | 7.35, 1.73 | 31.7 39.8 22.1 | 1003 |
| 110 | 8.72, 3.87 | 8.19, 5.96 | 8.66, 3.11 | 27.1 29.5 26.1 | 989 |
| 120 | 11.28, 11.62 | 11.13, 3.47 | 6.74, 1.88 | 39.7 30.4 20.8 | 1226 |
| 130 | 4.08, 5.46 | 11.15, 11.67 | 8.61, 2.98 | 25.2 39.8 25.9 | 1770 |
| 140 | 8.37, 2.88 | 6.99, 8.69 | 6.56, 2.47 | 25.3 33.7 21.2 | 1412 |
| 150 | 9.04, 10.99 | 1.53, 13.60 | 5.95, 2.36 | 38.1 45.4 19.6 | 2859 |
| 160 | 5.04, 5.28 | -4.91, 3.64 | 9.34, 4.66 | 25.1 64.2 29.0 | 2782 |
| 170 | 9.52, 13.16 | 0.07, 2.22 | 3.75, 5.80 | 41.2 20.2 26.3 | 2939 |
| 180 | -3.23, 6.35 | 1.06, 1.11 | 3.47, 2.89 | 48.8 5.3 16.0 | 2628 |
| 190 | -0.61, 3.13 | 3.03, 1.13 | 5.36, 1.56 | 29.6 8.9 16.9 | 1616 |
| 200 | 2.16, 2.54 | 4.77, 3.62 | 7.32, 4.72 | 13.3 20.2 26.3 | 1993 |
| 210 | 3.33, 3.42 | 2.16, 2.03 | 5.33, 2.52 | 17.8 10.6 18.5 | 1771 |
| 220 | 1.05, 1.91 | 1.92, 2.14 | 4.87, 3.07 | 11.1 11.1 18.9 | 1941 |
| 230 | 2.81, 1.41 | 3.07, 0.90 | 7.18, 2.70 | 9.1 8.5 22.8 | 1117 |
| 240 | 4.00, 2.05 | 4.17, 1.03 | 10.55, 7.84 | 14.3 12.5 34.5 | 1896 |
| 250 | 3.55, 1.33 | 5.92, 1.64 | 0.43, 7.28 | 11.1 18.5 35.7 | 2652 |
| 260 | 5.67, 2.23 | 4.19, 5.77 | -0.63, 6.89 | 18.8 26.2 38.1 | 3936 |
| 270 | 4.30, 4.36 | 2.31, 3.38 | 0.71, 2.01 | 21.9 17.5 13.5 | 3101 |
| 280 | 0.67, 3.97 | 2.94, 5.27 | 1.68, 2.91 | 24.3 24.8 15.8 | 4058 |
| 290 | 3.70, 2.22 | 2.18, 2.76 | 2.72, 2.82 | 14.1 14.4 14.9 | 2607 |
| 300 | 2.59, 4.54 | 1.80, 4.28 | 1.78, 2.61 | 22.3 22.2 13.9 | 3983 |
| 310 | 0.76, 2.51 | 1.55, 2.08 | 2.61, 2.32 | 16.4 11.1 12.5 | 3052 |
| 320 | 2.19, 2.52 | 2.05, 2.67 | 1.66, 2.51 | 13.2 14.0 13.5 | 3207 |
| 330 | 1.82, 1.39 | 1.40, 1.35 | 1.31, 1.09 | 6.9 6.5 4.8 | 2005 |
| 340 | 3.24, 1.88 | 2.66, 1.22 | 2.46, 0.93 | 11.9 8.0 6.4 | 1648 |
| 350 | 2.11, 2.25 | 1.67, 2.42 | 2.78, 1.54 | 11.8 13.0 9.5 | 2848 |
| 360 | 2.14, 1.09 | 1.52, 0.98 | 2.28, 0.68 | 6.0 4.3 5.1 | 1456 |
| 370 | 3.22, 1.25 | 2.29, 0.49 | 3.02, 0.36 | 9.9 4.7 7.5 | 941 |
| 380 | 2.94, 0.91 | 2.68, 0.35 | 3.64, 0.37 | 8.0 6.1 9.9 | 738 |
| 390 | 4.05, 0.78 | 3.16, 0.31 | 4.07, 0.55 | 11.8 8.0 11.6 | 679 |
| 400 | 5.45, 1.79 | 3.65, 0.36 | 4.76, 0.67 | 17.5 9.9 14.1 | 1047 |
| 410 | 4.30, 4.82 | 4.05, 0.48 | 5.28, 1.30 | 23.3 11.5 16.3 | 2474 |
| 420 | 2.65, 2.19 | 4.73, 0.69 | 5.84, 2.01 | 12.0 14.0 18.8 | 2104 |
| 430 | 3.80, 3.24 | 5.05, 2.00 | 6.18, 3.16 | 17.7 16.8 21.6 | 3291 |
| 440 | 3.11, 3.34 | 5.05, 1.86 | 5.35, 6.09 | 17.4 16.6 27.4 | 4484 |
| 450 | 3.18, 2.03 | 4.43, 4.14 | 2.82, 3.20 | 12.3 21.3 16.6 | 4334 |
| 460 | 4.73, 3.62 | 3.50, 1.95 | 4.82, 3.57 | 20.1 12.7 20.1 | 3955 |
| 470 | 3.98, 4.68 | 4.90, 2.37 | 5.20, 4.83 | 22.7 17.2 24.0 | 4988 |
| 480 | 1.30, 6.38 | 4.76, 3.81 | 2.89, 10.97 | 31.0 20.7 39.6 | 9026 |
| 490 | 1.35, 3.97 | 5.95, 4.61 | -3.25, 4.20 | 21.9 24.3 51.3 | 8515 |
| 500 | -1.11, 6.95 | 0.27, 10.21 | -1.01, 1.74 | 40.0 42.0 36.1 | 11475 |
| 510 | -2.43, 2.18 | -2.21, 3.63 | 0.16, 1.39 | 53.5 44.4 15.3 | 9124 |
| 520 | -1.00, 0.86 | -0.76, 1.37 | 0.82, 0.79 | 48.6 33.9 3.9 | 5565 |
| 530 | -0.09, 0.50 | 0.53, 0.78 | 1.75, 0.69 | 24.5 6.2 3.3 | 2797 |
| 540 | 0.51, 0.43 | 1.42, 0.85 | 2.64, 1.17 | 4.1 3.4 7.8 | 2206 |
| 550 | 0.74, 0.40 | 1.51, 1.04 | 2.59, 1.84 | 1.7 4.6 10.3 | 2691 |
| 560 | 1.06, 0.26 | 1.66, 1.28 | 2.58, 3.09 | 0.4 6.1 16.1 | 3386 |
| 570 | 1.34, 0.21 | 1.55, 0.71 | 1.59, 3.14 | 0.7 2.9 17.1 | 3226 |
| 580 | 1.57, 0.22 | 2.01, 0.51 | 0.39, 2.35 | 1.4 3.6 17.9 | 3070 |
| 590 | 1.72, 0.19 | 2.36, 0.43 | 0.33, 1.24 | 1.9 4.8 12.0 | 2225 |
| 600 | 1.93, 0.15 | 2.85, 0.43 | 1.12, 0.66 | 2.7 6.8 2.2 | 1214 |
| 610 | 2.14, 0.15 | 3.45, 0.65 | 1.85, 0.65 | 3.6 9.5 3.5 | 1180 |
| 620 | 2.36, 0.17 | 4.23, 1.45 | 2.59, 1.23 | 4.5 13.5 7.9 | 2012 |
| 630 | 2.60, 0.21 | 3.19, 3.46 | 1.69, 2.81 | 5.6 17.9 15.2 | 4823 |
| 640 | 2.88, 0.31 | 2.29, 2.33 | 0.83, 1.56 | 6.8 12.3 9.7 | 3961 |
| 650 | 3.18, 0.49 | 1.71, 2.25 | 0.68, 1.20 | 8.2 11.9 7.9 | 4012 |
| 660 | 3.70, 0.90 | 2.38, 1.55 | 1.03, 0.55 | 10.7 8.6 1.7 | 2695 |
| 670 | 3.74, 2.53 | 2.79, 2.95 | 1.49, 0.44 | 15.2 15.5 1.7 | 4489 |
| 680 | 1.38, 2.10 | 0.50, 2.40 | 1.72, 0.67 | 11.5 17.4 3.2 | 5668 |
| 690 | 1.81, 0.85 | 1.02, 1.00 | 1.53, 0.50 | 4.2 4.6 2.1 | 2776 |
| 700 | 2.46, 0.60 | 1.77, 0.65 | 1.80, 0.29 | 5.6 3.2 2.4 | 1567 |
| 710 | 3.09, 0.66 | 2.43, 0.63 | 2.09, 0.24 | 8.1 5.5 3.5 | 1407 |
| 720 | 3.86, 1.06 | 3.17, 0.87 | 2.37, 0.26 | 11.6 8.8 4.7 | 1797 |
| 730 | 4.79, 2.43 | 4.11, 1.70 | 2.68, 0.35 | 17.1 13.7 6.1 | 3223 |
| 740 | 3.20, 5.19 | 4.48, 4.19 | 3.04, 0.53 | 24.4 21.5 7.7 | 7023 |
| 750 | 0.95, 4.89 | 0.35, 6.25 | 3.47, 0.89 | 26.9 33.2 9.9 | 10600 |
| 760 | -1.07, 3.34 | -1.32, 3.09 | 3.97, 1.60 | 34.2 36.7 13.0 | 10934 |
| 770 | -0.89, 1.60 | -1.04, 1.57 | 4.14, 3.29 | 34.8 37.9 18.3 | 10114 |
| 780 | -0.28, 0.83 | -0.37, 0.76 | 1.23, 5.39 | 26.6 30.8 27.9 | 9828 |
| 790 | 0.18, 0.48 | 0.13, 0.50 | -0.67, 2.85 | 12.3 14.3 29.8 | 7244 |
| 800 | 0.53, 0.33 | 0.43, 0.35 | -0.40, 1.40 | 3.3 5.0 25.7 | 4776 |
| 810 | 0.75, 0.27 | 0.67, 0.26 | 0.05, 0.86 | 1.1 1.6 16.0 | 3215 |
| 820 | 0.92, 0.18 | 0.85, 0.18 | 0.36, 0.47 | 0.3 0.4 7.0 | 1812 |
| 830 | 1.08, 0.13 | 1.02, 0.13 | 0.68, 0.28 | 0.1 0.1 1.5 | 1015 |
| 840 | 1.21, 0.10 | 1.15, 0.10 | 0.92, 0.19 | 0.3 0.2 0.3 | 678 |
| 850 | 1.31, 0.08 | 1.26, 0.09 | 1.09, 0.14 | 0.5 0.4 0.2 | 500 |
| 860 | 1.40, 0.07 | 1.35, 0.07 | 1.23, 0.11 | 0.7 0.6 0.3 | 392 |
| 870 | 1.48, 0.06 | 1.43, 0.06 | 1.33, 0.09 | 1.0 0.8 0.6 | 319 |
| 880 | 1.54, 0.05 | 1.50, 0.05 | 1.43, 0.07 | 1.2 1.0 0.8 | 268 |
| 890 | 1.60, 0.04 | 1.57, 0.05 | 1.50, 0.06 | 1.4 1.3 1.0 | 229 |
| 900 | 1.65, 0.04 | 1.62, 0.04 | 1.57, 0.05 | 1.6 1.5 1.3 | 199 |
| 910 | 1.70, 0.04 | 1.67, 0.04 | 1.63, 0.05 | 1.7 1.6 1.5 | 176 |
| 920 | 1.74, 0.03 | 1.72, 0.03 | 1.68, 0.04 | 1.9 1.8 1.7 | 156 |
| 930 | 1.78, 0.03 | 1.76, 0.03 | 1.72, 0.04 | 2.0 2.0 1.8 | 141 |
| 940 | 1.81, 0.03 | 1.80, 0.03 | 1.77, 0.03 | 2.2 2.1 2.0 | 128 |
| 950 | 1.85, 0.02 | 1.83, 0.03 | 1.80, 0.03 | 2.3 2.3 2.1 | 116 |

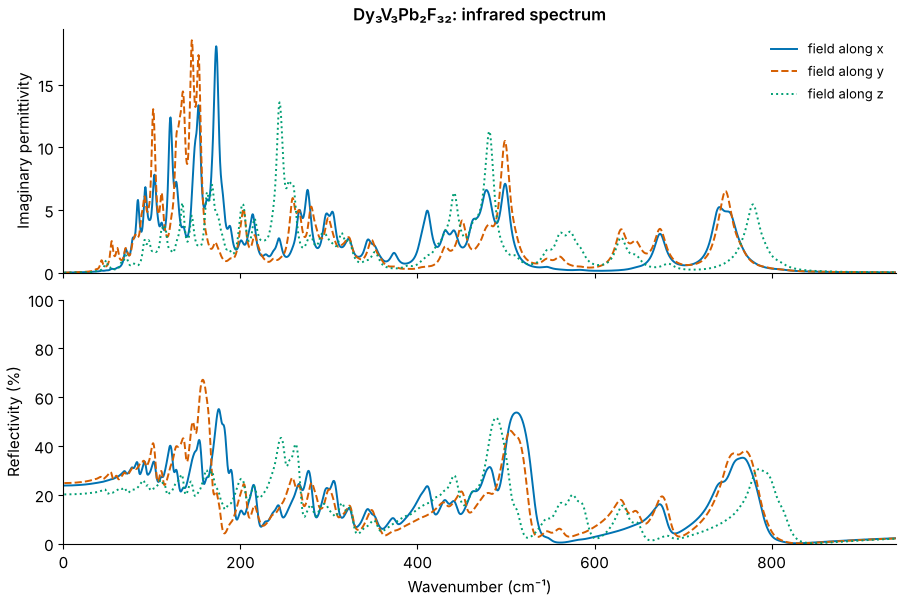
The imaginary permittivity (top) and the reflectivity at normal incidence (bottom) of polymorph S1 of Dy3V3Pb2F32, for light polarised along each Cartesian axis. Each line has an assumed width of 3 cm⁻¹ plus 2% of its frequency.

Without damping, the widest bands of negative permittivity are 500–532 cm⁻¹ along x; 765–787 cm⁻¹ along y; 482–497 cm⁻¹ along z.

## Error bars

The whole strength is 13980 ± 480 km/mol per formula unit. Worked out again, it changes by 479.6 with the Born charges raised by the program's estimate of their error. With the field's response in HSE06 instead it is 14295 km/mol per formula unit, which the error bar leaves out.

The error bars are numerical, and rounded up. They leave out the functional's own error, which is usually the larger, and all effects of temperature.

## Limits

Widths are assumed. Overtones, combinations, free carriers and the shifts that a powder's grains cause are left out.
